# Local structure and the atoms' vibrations: Mg5Sb4S2O9, polymorph S1

The nominal charges in Mg5Sb4S2O9 are Mg +2, Sb +3, S -2 and O -2.

The phonons here are calculated in the learned interatomic potential that was used for the structure search.

Total scattering and X-ray absorption fine structure see distances between atoms, blurred by vibration. Neighbours tend to move together, so the blur is less than their separate motions would give. For two atoms joined by the unit vector d, the mean square relative displacement is σ² = d·U₁·d + d·U₂·d − 2⟨(d·u₁)(d·u₂)⟩, where U is an atom's own mean square displacement and the last term is summed over all the phonons with their phases.

Polymorph S1's values are those of ordering S1 (P-1, 40 atoms) alone. It stands for 100% of the weight at 300 K, which is its own and that of any other orderings that weren't calculated and are assigned to it. It is periodic, so disorder among the sites isn't included.

## Polymorph S1

The phonons are the learned potential's, from a supercell of 2520 atoms and a mesh of 8×8×6 wave vectors. Distances are those of its static structure, with no thermal expansion.

### Near contacts

Each row is a set of contacts that symmetry makes equal, in the first shell of its two elements. Two elements are listed if their shortest distance is within 1.25 times the larger of their nearest-neighbour distances. A shell ends at the widest gap in their distances that begins within 1.35 times the shortest. σ² is in Å². The last column is the share of the two atoms' separate motion at 300 K that their moving together removes.

| Pair | Length (Å) | In the primitive cell | σ² at 20 K | σ² at 100 K | σ² at 200 K | σ² at 300 K | σ² at 450 K | σ² at 600 K | Correlation |
| --- | --- | --- | --- | --- | --- | --- | --- | --- | --- |
| Mg–O | 1.944 | 2 | 0.0032 | 0.0032 | 0.0035 | 0.0039 | 0.0049 | 0.0061 | 76% |
| Mg–O | 1.963 | 2 | 0.0034 | 0.0035 | 0.0038 | 0.0044 | 0.0056 | 0.0070 | 77% |
| Mg–O | 1.972 | 2 | 0.0033 | 0.0034 | 0.0037 | 0.0043 | 0.0055 | 0.0068 | 69% |
| Mg–O | 1.973 | 2 | 0.0034 | 0.0034 | 0.0038 | 0.0043 | 0.0055 | 0.0069 | 72% |
| Mg–O | 1.979 | 2 | 0.0035 | 0.0035 | 0.0039 | 0.0045 | 0.0057 | 0.0071 | 70% |
| Mg–O | 1.983 | 2 | 0.0036 | 0.0036 | 0.0040 | 0.0046 | 0.0059 | 0.0073 | 77% |
| Mg–O | 2.008 | 2 | 0.0037 | 0.0038 | 0.0043 | 0.0051 | 0.0067 | 0.0084 | 68% |
| Mg–O | 2.011 | 2 | 0.0036 | 0.0037 | 0.0041 | 0.0049 | 0.0064 | 0.0080 | 63% |
| Mg–O | 2.017 | 2 | 0.0037 | 0.0038 | 0.0042 | 0.0050 | 0.0065 | 0.0082 | 63% |
| Mg–O | 2.045 | 2 | 0.0040 | 0.0041 | 0.0046 | 0.0055 | 0.0073 | 0.0092 | 66% |
| Mg–O | 2.049 | 2 | 0.0040 | 0.0041 | 0.0047 | 0.0057 | 0.0076 | 0.0096 | 60% |
| Mg–O | 2.051 | 2 | 0.0042 | 0.0043 | 0.0049 | 0.0060 | 0.0079 | 0.0101 | 64% |
| Mg–O | 2.059 | 2 | 0.0040 | 0.0042 | 0.0047 | 0.0057 | 0.0075 | 0.0095 | 62% |
| Mg–O | 2.074 | 2 | 0.0041 | 0.0043 | 0.0050 | 0.0062 | 0.0082 | 0.0105 | 58% |
| Mg–O | 2.078 | 2 | 0.0044 | 0.0046 | 0.0053 | 0.0065 | 0.0088 | 0.0112 | 60% |
| Mg–O | 2.078 | 2 | 0.0045 | 0.0046 | 0.0053 | 0.0066 | 0.0088 | 0.0112 | 60% |
| Mg–O | 2.115 | 2 | 0.0048 | 0.0051 | 0.0062 | 0.0079 | 0.0108 | 0.0139 | 51% |
| Mg–O | 2.116 | 2 | 0.0050 | 0.0055 | 0.0071 | 0.0092 | 0.0128 | 0.0165 | 55% |
| Mg–O | 2.129 | 2 | 0.0049 | 0.0051 | 0.0061 | 0.0076 | 0.0103 | 0.0132 | 54% |
| Mg–O | 2.133 | 2 | 0.0052 | 0.0054 | 0.0066 | 0.0084 | 0.0115 | 0.0149 | 52% |
| Mg–O | 2.142 | 2 | 0.0048 | 0.0053 | 0.0070 | 0.0092 | 0.0128 | 0.0165 | 46% |
| Mg–O | 2.174 | 2 | 0.0061 | 0.0066 | 0.0087 | 0.0115 | 0.0162 | 0.0210 | 49% |
| Mg–O | 2.185 | 2 | 0.0059 | 0.0064 | 0.0083 | 0.0110 | 0.0154 | 0.0199 | 49% |
| Mg–O | 2.286 | 2 | 0.0076 | 0.0090 | 0.0131 | 0.0180 | 0.0259 | 0.0340 | 35% |
| Mg–O | 2.464 | 2 | 0.0103 | 0.0148 | 0.0245 | 0.0352 | 0.0516 | 0.0683 | −10% |
| Sb–O | 1.929 | 2 | 0.0018 | 0.0018 | 0.0019 | 0.0021 | 0.0025 | 0.0029 | 87% |
| Sb–O | 1.939 | 2 | 0.0018 | 0.0018 | 0.0019 | 0.0021 | 0.0025 | 0.0031 | 85% |
| Sb–O | 1.942 | 2 | 0.0018 | 0.0018 | 0.0019 | 0.0021 | 0.0025 | 0.0031 | 87% |
| Sb–O | 1.946 | 2 | 0.0019 | 0.0019 | 0.0020 | 0.0022 | 0.0026 | 0.0032 | 88% |
| Sb–O | 1.955 | 2 | 0.0018 | 0.0019 | 0.0020 | 0.0022 | 0.0026 | 0.0032 | 87% |
| Sb–O | 1.959 | 2 | 0.0020 | 0.0020 | 0.0021 | 0.0024 | 0.0029 | 0.0035 | 91% |
| Sb–O | 1.964 | 2 | 0.0019 | 0.0019 | 0.0021 | 0.0023 | 0.0028 | 0.0034 | 86% |
| Sb–O | 1.989 | 2 | 0.0021 | 0.0021 | 0.0023 | 0.0025 | 0.0031 | 0.0038 | 84% |
| Sb–O | 1.996 | 2 | 0.0021 | 0.0021 | 0.0023 | 0.0026 | 0.0032 | 0.0039 | 86% |
| Mg–S | 2.737 | 2 | 0.0058 | 0.0071 | 0.0108 | 0.0150 | 0.0218 | 0.0286 | 32% |
| Mg–S | 2.737 | 2 | 0.0067 | 0.0088 | 0.0140 | 0.0199 | 0.0290 | 0.0383 | 40% |
| Mg–S | 2.767 | 2 | 0.0064 | 0.0081 | 0.0125 | 0.0175 | 0.0255 | 0.0336 | 27% |
| Mg–S | 2.809 | 2 | 0.0062 | 0.0082 | 0.0128 | 0.0180 | 0.0262 | 0.0346 | 25% |
| Sb–S | 2.377 | 2 | 0.0018 | 0.0019 | 0.0022 | 0.0027 | 0.0037 | 0.0047 | 85% |
| Sb–S | 2.436 | 2 | 0.0021 | 0.0022 | 0.0027 | 0.0034 | 0.0047 | 0.0061 | 85% |
| Sb–S | 2.557 | 2 | 0.0026 | 0.0029 | 0.0039 | 0.0053 | 0.0075 | 0.0098 | 73% |

Where a shell is narrow, a measurement sees its thermal σ² and the static variance of its lengths added together. By kind, and split at any gap of over 0.2 Å, these are:

| Pair | Contacts in the primitive cell | Mean length (Å) | Static variance (Å²) | Thermal σ² at 20 K (Å²) | At 300 K | Range of lengths (Å) | Range of σ² at 300 K |
| --- | --- | --- | --- | --- | --- | --- | --- |
| Mg–O | 50 | 2.081 | 0.0125 | 0.0046 | 0.0081 | 1.944 to 2.464 | 0.0039 to 0.0352 |
| Sb–O | 18 | 1.958 | 0.0005 | 0.0019 | 0.0023 | 1.929 to 1.996 | 0.0021 to 0.0026 |
| Mg–S | 8 | 2.763 | 0.0009 | 0.0063 | 0.0176 | 2.737 to 2.809 | 0.0150 to 0.0199 |
| Sb–S | 6 | 2.457 | 0.0056 | 0.0022 | 0.0038 | 2.377 to 2.557 | 0.0027 to 0.0053 |

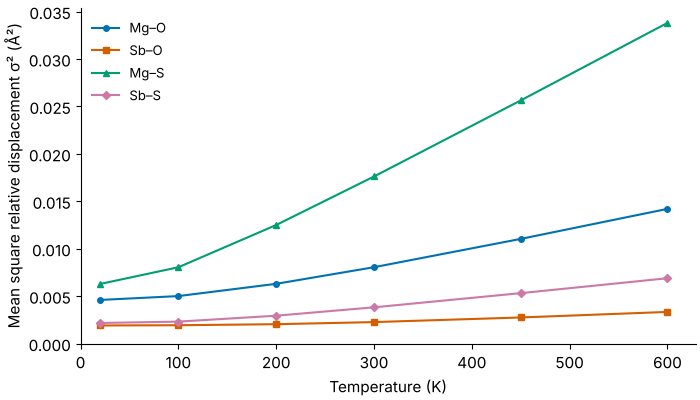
The mean σ² of each kind of near contact in S1. A stiff bond has a small value that rises slowly.

### Pair distribution

Every pair within 13.5 Å adds a Gaussian of variance σ² at its distance. With ρᵢⱼ(r) the pairs of two elements per Å and per atom, each counted from both of its atoms, ρ the atoms per Å³ and w an element's weight, G(r) = Σ wᵢ·wⱼ·ρᵢⱼ(r)/(⟨w⟩²·r) − 4πr·ρ. Here ρ = 1/16.164. For X-rays w is taken as the atomic number, and for neutrons it is the natural element's scattering length in pymatgen's table. At 300 K, in 1/Å²:

| r (Å) | X-rays | neutrons |
| --- | --- | --- |
| 1.20 | −0.93 | −0.93 |
| 1.30 | −1.01 | −1.01 |
| 1.40 | −1.09 | −1.09 |
| 1.50 | −1.17 | −1.17 |
| 1.60 | −1.24 | −1.24 |
| 1.70 | −1.32 | −1.32 |
| 1.80 | −1.34 | −1.26 |
| 1.90 | 1.45 | 2.63 |
| 2.00 | 2.52 | 5.77 |
| 2.10 | −0.54 | 2.23 |
| 2.20 | −1.26 | 0.00 |
| 2.30 | −1.31 | −1.12 |
| 2.40 | −0.48 | −1.32 |
| 2.50 | −1.06 | −1.53 |
| 2.60 | −1.32 | −1.00 |
| 2.70 | −1.36 | 0.42 |
| 2.80 | −1.09 | 0.59 |
| 2.90 | −0.52 | 0.64 |
| 3.00 | −0.48 | 1.29 |
| 3.10 | −1.09 | 1.10 |
| 3.20 | −1.07 | 0.57 |
| 3.30 | −0.50 | 0.41 |
| 3.40 | 0.41 | 0.87 |
| 3.50 | 0.82 | 0.97 |
| 3.60 | 0.88 | 0.53 |
| 3.70 | 1.31 | 0.09 |
| 3.80 | 0.99 | −0.35 |
| 3.90 | 0.69 | −0.23 |
| 4.00 | 0.56 | −0.25 |
| 4.10 | 0.47 | −0.58 |
| 4.20 | 0.13 | −1.04 |
| 4.30 | 0.16 | −1.42 |
| 4.40 | 0.17 | −1.47 |
| 4.50 | 0.13 | −0.95 |
| 4.60 | 0.33 | −0.04 |
| 4.70 | 0.17 | 0.38 |
| 4.80 | −0.22 | 0.45 |
| 4.90 | −0.11 | 0.59 |
| 5.00 | 0.30 | 0.50 |
| 5.10 | 0.30 | 0.37 |
| 5.20 | −0.23 | 0.40 |
| 5.30 | −0.34 | 0.35 |
| 5.40 | 0.80 | 0.16 |
| 5.50 | 0.89 | −0.28 |
| 5.60 | 0.14 | −0.68 |
| 5.70 | 0.44 | −0.73 |
| 5.80 | 0.90 | −0.82 |
| 5.90 | 0.44 | −1.13 |
| 6.00 | −0.63 | −1.32 |
| 6.10 | −0.77 | −0.86 |
| 6.20 | −0.23 | −0.18 |
| 6.30 | −0.12 | 0.08 |
| 6.40 | −0.49 | −0.06 |
| 6.50 | −0.26 | −0.02 |
| 6.60 | 0.16 | 0.29 |
| 6.70 | −0.13 | 0.26 |
| 6.80 | −0.78 | −0.22 |
| 6.90 | −1.24 | −0.65 |
| 7.00 | −1.30 | −0.86 |
| 7.10 | −0.99 | −0.90 |
| 7.20 | −0.36 | −0.75 |
| 7.30 | 0.13 | −0.63 |
| 7.40 | 0.16 | −0.57 |
| 7.50 | −0.15 | −0.43 |
| 7.60 | −0.49 | −0.11 |
| 7.70 | −0.63 | 0.10 |
| 7.80 | −0.43 | 0.23 |
| 7.90 | 0.49 | 0.74 |
| 8.00 | 1.67 | 1.28 |

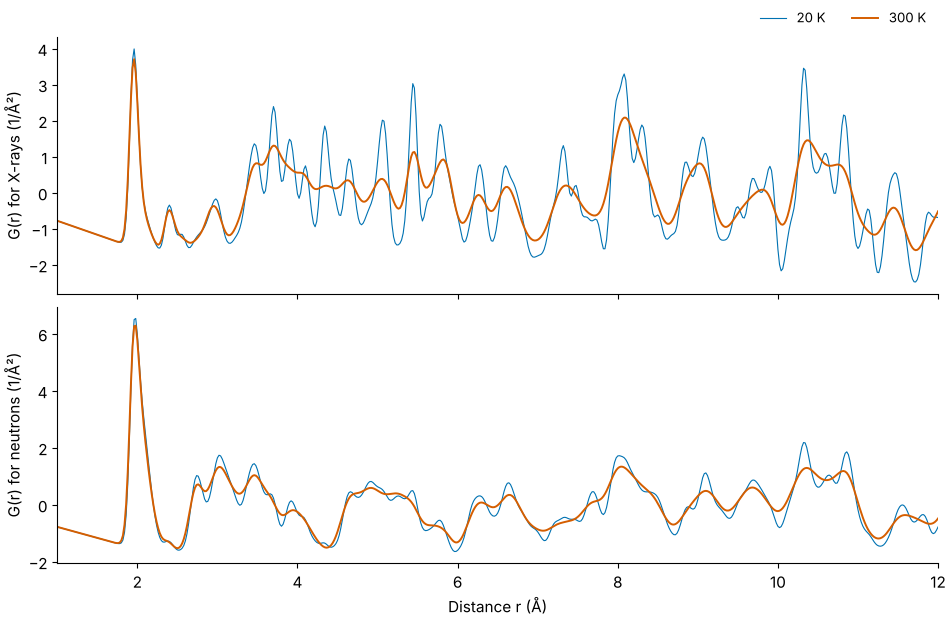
The reduced pair distribution function of S1 at 20 and 300 K, weighted for X-rays and for neutrons. The peaks' widths come from harmonic vibration alone, with no instrument's blur.

### Kinetic energies and isotopes

An atom's kinetic energy K is half of its share of every mode's energy, and its mean force constant is its mass times its mean square angular frequency. K exceeds the classical 3kT/2 by an amount that, when hot, goes as the force constant over the mass, so among one element's sites the stiffest draws the heavy isotopes most. Modes too soft to count elsewhere are given their classical energy here. For a nominal isotope one unit heavier than the element's mean mass m, whether or not it has one, ln β = (K/kT − 3/2)/(m + 1), to first order in the mass. For the first site below at 300 K that is (53.964/25.852 − 1.5)/(16.00 + 1) = 34.56×10⁻³. Between two phases at equilibrium the difference of their 1000 ln β is the vibrational part of the fractionation, per thousand. In the heaviest elements the nucleus's size matters more.

| Element | Atoms | Nearest neighbour (Å) | K at 20 K (meV) | K at 300 K | K at 600 K | Force constant (N/m) | 1000 ln β at 300 K | At 600 K |
| --- | --- | --- | --- | --- | --- | --- | --- | --- |
| O | 2 | 1.946 | 41.159 | 53.964 | 85.825 | 217 | 34.56 | 9.41 |
| O | 2 | 1.959 | 41.325 | 53.746 | 85.621 | 210 | 34.06 | 9.18 |
| O | 2 | 1.942 | 41.270 | 54.647 | 86.266 | 229 | 36.11 | 9.91 |
| O | 2 | 1.996 | 41.811 | 53.971 | 85.756 | 214 | 34.57 | 9.33 |
| O | 2 | 1.939 | 41.334 | 55.034 | 86.529 | 237 | 36.99 | 10.21 |
| O | 2 | 1.955 | 43.952 | 55.588 | 86.735 | 241 | 38.25 | 10.44 |
| O | 2 | 1.929 | 41.929 | 55.228 | 86.632 | 239 | 37.43 | 10.33 |
| O | 2 | 1.964 | 41.401 | 54.079 | 85.876 | 218 | 34.82 | 9.47 |
| O | 2 | 1.989 | 40.390 | 53.102 | 85.262 | 201 | 32.59 | 8.77 |
| Mg | 1 | 2.059 | 29.899 | 46.865 | 81.776 | 165 | 12.36 | 3.23 |
| Mg | 2 | 2.008 | 30.051 | 46.928 | 81.806 | 166 | 12.46 | 3.25 |
| Mg | 2 | 1.979 | 27.694 | 46.162 | 81.425 | 152 | 11.29 | 2.96 |
| Mg | 2 | 1.973 | 30.047 | 47.112 | 81.923 | 171 | 12.74 | 3.34 |
| Mg | 2 | 1.944 | 31.572 | 48.197 | 82.536 | 196 | 14.40 | 3.81 |
| Mg | 1 | 1.983 | 29.342 | 47.498 | 82.178 | 182 | 13.33 | 3.53 |
| S | 2 | 2.377 | 20.425 | 43.071 | 79.771 | 114 | 5.02 | 1.30 |
| S | 2 | 2.436 | 20.876 | 43.160 | 79.809 | 116 | 5.13 | 1.32 |
| Sb | 2 | 1.939 | 16.427 | 42.526 | 79.562 | 398 | 1.18 | 0.32 |
| Sb | 2 | 1.929 | 14.398 | 41.599 | 79.049 | 295 | 0.89 | 0.24 |
| Sb | 2 | 1.955 | 13.847 | 41.358 | 78.906 | 265 | 0.81 | 0.21 |
| Sb | 2 | 1.946 | 15.471 | 42.319 | 79.442 | 373 | 1.12 | 0.30 |

## Limits

As a test, six supercells were drawn from the harmonic phonons' own distribution of displacements, with zero-point motion. This is the rms force that the harmonic constants miss in them, as a share of the whole, at the first of 100, 300 and 600 K where it passes 40%. The test's supercell is smaller than the phonons', and has harmonic constants of its own. A large share need not shift an element's mean frequency much.

| T (K) | All atoms of S1 | O | Mg | S | Sb |
| --- | --- | --- | --- | --- | --- |
| 600 | 33% | 33% | 40% | 39% | 25% |

The motion is harmonic, so the peaks are symmetric. These values have no error bar of their own. For Mg in S1 40% of the rms force isn't harmonic at 600 K, so that element's motion is rough from there. No separate long-range electric term is added to the phonons, so the splitting of longitudinal from transverse optical modes is missing at Γ and rough near it.
